# The search for the structures of Mn2Cu2Sn2O9 (part 1 of 2)

The nominal charges in Mn2Cu2Sn2O9 are Mn +4, Cu +1, Sn +4 and O -2. A search relaxed 37256 starts, in cells of up to 60 atoms, and found 4293 distinct states, numbered from the lowest. These energies come from a learned interatomic potential, not from DFT, and are for static structures at zero pressure. They are in meV per atom above the lowest state. A structure is given by its space group, its conventional cell in Å and degrees, and one atom of each site, with its Wyckoff position and fractional coordinates. Wave vectors and meshes refer to the primitive cell that was calculated, which isn't always the one printed. An atom's neighbours are those within 1.2 times the distance of its nearest, with each distance scaled by the two atoms' covalent radii, and any within the sum of those radii.

## The course of the search

Of the states, 1 lies within 5 meV/atom of the lowest, 32 within 10, 457 within 25, 1873 within 50 and 2964 within 100. After the first search, 3 more lineages each began from starts of their own, and then all were merged. Before the merger the first search ended at +28.6 meV/atom, and the others at +37.2, 0.0 and +27.3. No start reached the lowest state directly: it came from changing or reordering another, so a lower state may well exist. Within 50 meV/atom of it, starts reached 1866 states, 1265 of them only once and 173 twice. By the Chao1 estimate about 4595 more in that range were missed.

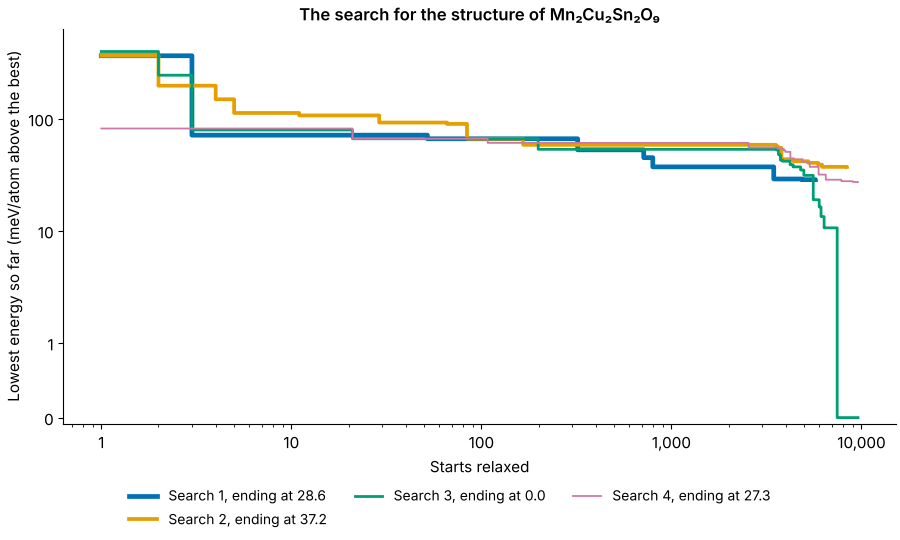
The lowest energy against the number of starts in 4 independent searches, which ended at 28.6, 37.2, 0.0 and 27.3 meV/atom above the lowest state. They were then merged, and 3,960 more starts, not shown, found nothing lower. The energy axis is linear up to 1 meV/atom and logarithmic above.

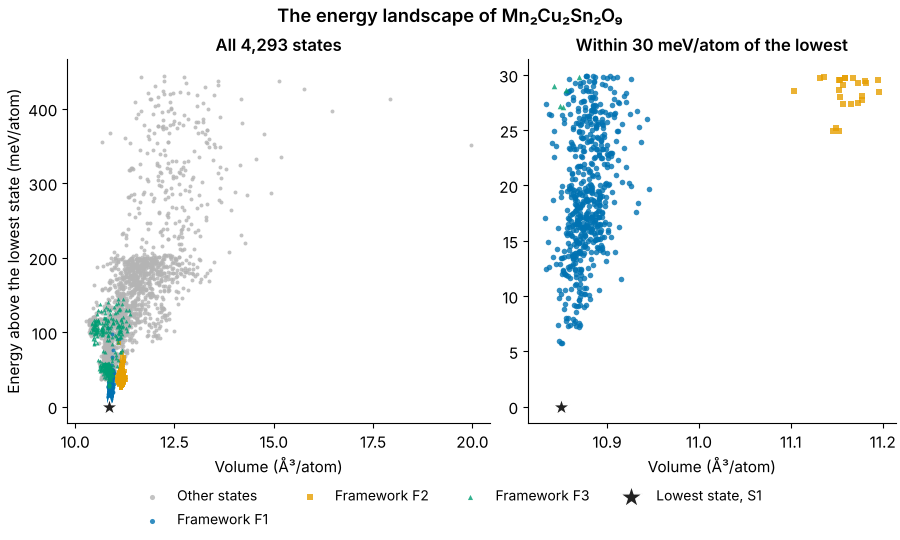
The energy and volume of the 4,293 states that the search relaxed fully, of which 604 lie within 30 meV/atom of the lowest. The lowest, S1, has space group P-1 and 10.85 Å³/atom. Only the lower starts were followed to the end, so high states are under-counted. A framework's colour marks any state that loosely matches its geometry, in a cell of any size.

## The low-lying structures

S1, with 30 atoms in the cell that was calculated:
P-1; a 5.560, b 8.161, c 8.388, α 112.8, β 106.1, γ 97.0
Mn 2i 0.673 0.159 0.502
Mn 1h 0.500 0.500 0.500
Mn 1g 0.000 0.500 0.500
Cu 2i 0.075 0.370 0.075
Cu 2i 0.592 0.190 0.152
Sn 2i 0.350 0.326 0.803
Sn 2i 0.039 0.018 0.203
O 2i 0.459 0.132 0.631
O 2i 0.197 0.528 0.357
O 2i 0.313 0.191 0.964
O 2i 0.606 0.809 0.679
O 2i 0.132 0.808 0.646
O 2i 0.687 0.517 0.340
O 2i 0.870 0.139 0.031
O 2i 0.731 0.468 0.988
O 2i 0.032 0.836 0.314
Mn has 4 to 6 O at 1.87–2.24 Å (uncounted ones from 2.27); Cu has 4 or 5 O at 1.89–2.21 Å; Sn has 6 O at 1.97–2.13 Å.
Volume 10.85 Å³/atom. Energy 0.0 meV/atom.
By those neighbours, the Mn polyhedra share corners and edges with one another and form sheets; the Cu polyhedra share corners and edges with one another and form chains; the Sn polyhedra share edges with one another and form chains. All the bonds between cations and anions together form a three-dimensional network.

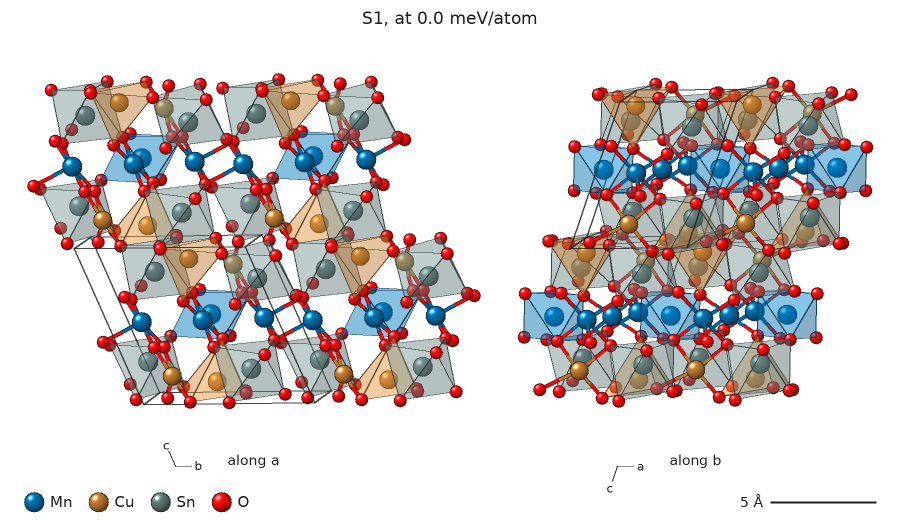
S1, at 0.0 meV/atom, seen along a (left) and along b (right), with its conventional cell outlined. Polyhedra are drawn round Mn, Cu and Sn where four to nine neighbours enclose it.

S2, with 60 atoms in the cell that was calculated:
P1; a 5.549, b 8.161, c 14.508, α 86.7, β 89.5, γ 83.0
Mn 0.423 0.094 0.751
Mn 0.249 0.753 0.752
Mn 0.076 0.410 0.752
Mn 0.750 0.753 0.752
Mn 0.938 0.586 0.249
Mn 0.756 0.247 0.247
Mn 0.252 0.246 0.247
Mn 0.059 0.922 0.094
Cu 0.032 0.677 0.966
Cu 0.511 0.892 0.927
Cu 0.985 0.613 0.578
Cu 0.459 0.827 0.541
Cu 0.536 0.161 0.468
Cu 0.017 0.380 0.424
Cu 0.479 0.116 0.071
Cu 0.967 0.341 0.033
Sn 0.951 0.075 0.601
Sn 0.549 0.429 0.902
Sn 0.939 0.089 0.901
Sn 0.562 0.414 0.604
Sn 0.440 0.579 0.100
Sn 0.577 0.903 0.246
Sn 0.053 0.922 0.404
Sn 0.441 0.576 0.401
O 0.148 0.186 0.684
O 0.017 0.654 0.823
O 0.826 0.285 0.517
O 0.355 0.319 0.816
O 0.267 0.531 0.662
O 0.809 0.515 0.678
O 0.516 0.656 0.831
O 0.232 0.971 0.839
O 0.483 0.851 0.680
O 0.850 0.885 0.987
O 0.671 0.218 0.983
O 0.689 0.988 0.825
O 0.647 0.619 0.517
O 0.243 0.026 0.506
O 0.870 0.323 0.841
O 0.984 0.848 0.671
O 0.629 0.180 0.660
O 0.256 0.480 0.994
O 0.646 0.683 0.186
O 0.526 0.132 0.315
O 0.319 0.800 0.021
O 0.864 0.807 0.321
O 0.778 0.032 0.154
O 0.296 0.016 0.169
O 0.021 0.147 0.328
O 0.738 0.466 0.339
O 0.985 0.350 0.179
O 0.353 0.372 0.487
O 0.174 0.707 0.485
O 0.200 0.476 0.325
O 0.154 0.138 0.008
O 0.730 0.535 0.007
O 0.371 0.812 0.345
O 0.486 0.349 0.171
O 0.130 0.678 0.161
O 0.767 0.969 0.497
Mn has 4 to 6 O at 1.84–2.26 Å (uncounted ones from 2.22); Cu has 4 or 5 O at 1.88–2.25 Å; Sn has 6 O at 1.95–2.16 Å.
Volume 10.85 Å³/atom. Energy +5.8 meV/atom.
By those neighbours, the Mn polyhedra share corners and edges with one another and form sheets; the Cu polyhedra share corners and edges with one another and form chains; the Sn polyhedra share corners and edges with one another and form sheets. All the bonds between cations and anions together form a three-dimensional network.

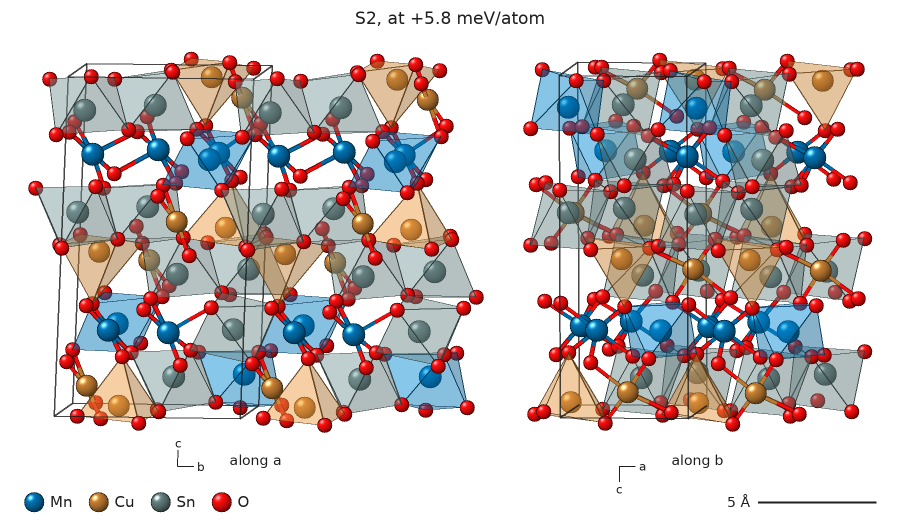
S2, at +5.8 meV/atom, seen along a (left) and along b (right), with its conventional cell outlined. Polyhedra are drawn round Mn, Cu and Sn where four to nine neighbours enclose it.

S3, with 60 atoms in the cell that was calculated:
P1; a 5.547, b 8.793, c 13.858, α 88.7, β 84.4, γ 75.4
Mn 0.003 0.508 0.999
Mn 0.346 0.332 0.829
Mn 0.498 0.507 0.999
Mn 0.065 0.901 0.086
Mn 0.159 0.171 0.672
Mn 0.504 0.999 0.500
Mn 0.856 0.832 0.330
Mn 0.005 0.000 0.500
Cu 0.156 0.786 0.849
Cu 0.572 0.841 0.978
Cu 0.417 0.171 0.019
Cu 0.849 0.210 0.151
Cu 0.643 0.274 0.354
Cu 0.082 0.327 0.481
Cu 0.924 0.671 0.520
Cu 0.355 0.721 0.648
Sn 0.214 0.432 0.239
Sn 0.651 0.680 0.170
Sn 0.791 0.566 0.761
Sn 0.932 0.112 0.908
Sn 0.717 0.939 0.738
Sn 0.278 0.060 0.261
Sn 0.575 0.388 0.595
Sn 0.433 0.607 0.410
O 0.928 0.615 0.255
O 0.249 0.560 0.913
O 0.271 0.417 0.386
O 0.084 0.384 0.750
O 0.133 0.265 0.936
O 0.595 0.275 0.921
O 0.743 0.574 0.911
O 0.869 0.757 0.060
O 0.748 0.464 0.089
O 0.227 0.927 0.937
O 0.735 0.578 0.613
O 0.386 0.742 0.076
O 0.782 0.082 0.053
O 0.994 0.270 0.261
O 0.551 0.424 0.740
O 0.259 0.435 0.089
O 0.450 0.575 0.264
O 0.008 0.730 0.737
O 0.424 0.121 0.750
O 0.751 0.056 0.415
O 0.773 0.923 0.884
O 0.580 0.880 0.250
O 0.644 0.755 0.434
O 0.103 0.772 0.421
O 0.247 0.070 0.411
O 0.366 0.242 0.565
O 0.258 0.942 0.585
O 0.717 0.412 0.447
O 0.222 0.077 0.112
O 0.909 0.227 0.581
O 0.287 0.582 0.555
O 0.500 0.773 0.760
O 0.047 0.922 0.241
O 0.762 0.929 0.588
O 0.954 0.083 0.761
O 0.504 0.224 0.238
Mn has 4 to 6 O at 1.84–2.23 Å (uncounted ones from 2.24); Cu has 4 or 5 O at 1.88–2.22 Å; Sn has 6 O at 1.96–2.15 Å.
Volume 10.85 Å³/atom. Energy +5.8 meV/atom.
By those neighbours, the Mn polyhedra share corners and edges with one another and form chains; the Cu polyhedra share corners and edges with one another and form chains; the Sn polyhedra share corners and edges with one another and form sheets. All the bonds between cations and anions together form a three-dimensional network.

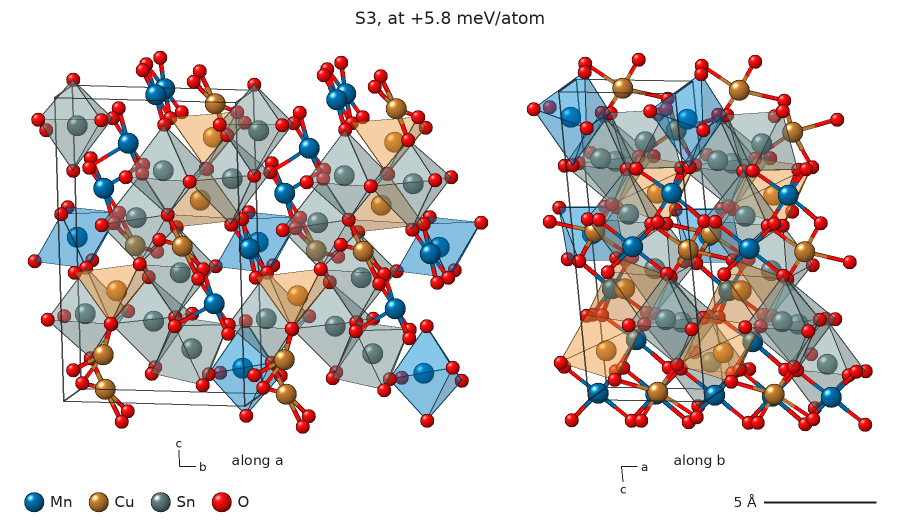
S3, at +5.8 meV/atom, seen along a (left) and along b (right), with its conventional cell outlined. Polyhedra are drawn round Mn, Cu and Sn where four to nine neighbours enclose it.

S4, with 60 atoms in the cell that was calculated:
P1; a 5.549, b 8.437, c 14.547, α 91.8, β 94.8, γ 106.1
Mn 0.308 0.329 0.687
Mn 0.969 0.163 0.513
Mn 0.813 0.330 0.687
Mn 0.093 0.269 0.928
Mn 0.160 0.010 0.354
Mn 0.816 0.839 0.183
Mn 0.460 0.666 0.017
Mn 0.315 0.839 0.184
Cu 0.946 0.969 0.750
Cu 0.562 0.134 0.843
Cu 0.069 0.527 0.530
Cu 0.679 0.700 0.618
Cu 0.459 0.478 0.248
Cu 0.063 0.644 0.338
Cu 0.572 0.033 0.028
Cu 0.181 0.201 0.116
Sn 0.251 0.726 0.771
Sn 0.659 0.501 0.860
Sn 0.374 0.944 0.596
Sn 0.033 0.898 0.944
Sn 0.756 0.227 0.271
Sn 0.889 0.449 0.096
Sn 0.596 0.780 0.425
Sn 0.536 0.392 0.443
O 0.456 0.659 0.870
O 0.993 0.175 0.669
O 0.272 0.953 0.835
O 0.167 0.018 0.500
O 0.268 0.359 0.531
O 0.792 0.327 0.531
O 0.490 0.165 0.675
O 0.347 0.299 0.842
O 0.630 0.488 0.710
O 0.845 0.030 0.864
O 0.352 0.714 0.532
O 0.845 0.330 0.842
O 0.268 0.128 0.001
O 0.561 0.840 0.700
O 0.675 0.981 0.515
O 0.133 0.500 0.696
O 0.961 0.691 0.856
O 0.059 0.824 0.667
O 0.960 0.153 0.368
O 0.498 0.682 0.171
O 0.783 0.455 0.338
O 0.670 0.521 0.000
O 0.764 0.859 0.032
O 0.292 0.835 0.031
O 0.993 0.669 0.176
O 0.865 0.813 0.338
O 0.133 0.996 0.198
O 0.367 0.548 0.365
O 0.858 0.220 0.026
O 0.337 0.845 0.339
O 0.767 0.623 0.503
O 0.068 0.341 0.200
O 0.179 0.488 0.016
O 0.637 0.007 0.193
O 0.453 0.191 0.353
O 0.574 0.334 0.166
Mn has 4 to 6 O at 1.84–2.25 Å (uncounted ones from 2.24); Cu has 4 or 5 O at 1.88–2.23 Å; Sn has 6 O at 1.95–2.18 Å.
Volume 10.85 Å³/atom. Energy +6.0 meV/atom.
By those neighbours, the Mn polyhedra share corners and edges with one another and form chains; the Cu polyhedra share corners and edges with one another and form chains; the Sn polyhedra share corners and edges with one another and form sheets. All the bonds between cations and anions together form a three-dimensional network.

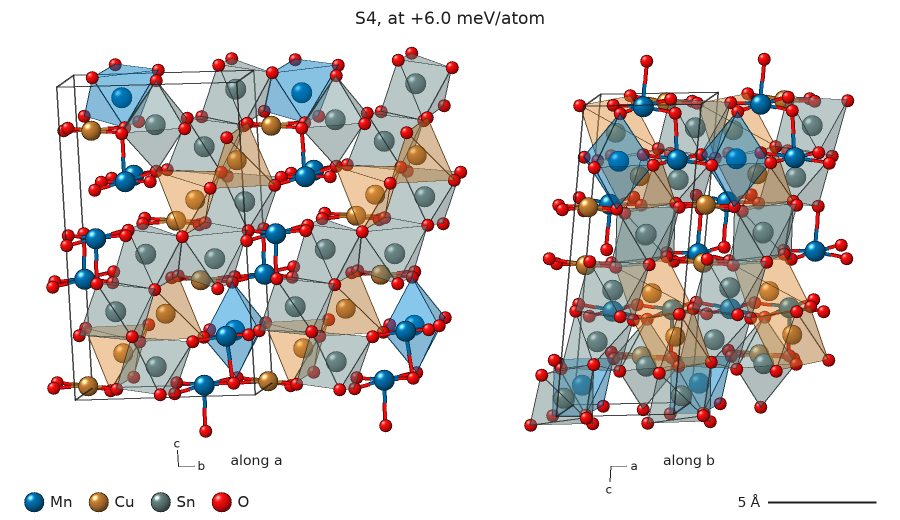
S4, at +6.0 meV/atom, seen along a (left) and along b (right), with its conventional cell outlined. Polyhedra are drawn round Mn, Cu and Sn where four to nine neighbours enclose it.

S5, with 60 atoms in the cell that was calculated:
P1; a 8.128, b 8.698, c 11.140, α 68.5, β 82.7, γ 63.0
Mn 0.164 0.498 0.913
Mn 0.504 0.499 0.002
Mn 0.846 0.501 0.085
Mn 0.498 0.500 0.753
Mn 0.500 0.503 0.503
Mn 0.841 0.502 0.590
Mn 0.504 0.502 0.250
Mn 0.015 0.802 0.588
Cu 0.372 0.922 0.998
Cu 0.192 0.844 0.779
Cu 0.809 0.156 0.219
Cu 0.631 0.073 0.998
Cu 0.366 0.915 0.495
Cu 0.186 0.852 0.281
Cu 0.815 0.150 0.718
Cu 0.638 0.055 0.499
Sn 0.328 0.195 0.224
Sn 0.683 0.797 0.773
Sn 0.018 0.802 0.078
Sn 0.986 0.204 0.917
Sn 0.334 0.190 0.729
Sn 0.158 0.499 0.417
Sn 0.679 0.802 0.272
Sn 0.978 0.194 0.419
O 0.136 0.367 0.085
O 0.532 0.642 0.082
O 0.194 0.034 0.325
O 0.874 0.631 0.914
O 0.811 0.322 0.036
O 0.809 0.359 0.256
O 0.524 0.655 0.829
O 0.197 0.678 0.965
O 0.477 0.354 0.923
O 0.135 0.962 0.578
O 0.816 0.961 0.669
O 0.201 0.640 0.747
O 0.854 0.038 0.409
O 0.471 0.008 0.129
O 0.844 0.683 0.142
O 0.482 0.342 0.176
O 0.171 0.310 0.860
O 0.540 0.983 0.872
O 0.132 0.352 0.595
O 0.533 0.642 0.583
O 0.196 0.030 0.828
O 0.874 0.627 0.414
O 0.809 0.322 0.537
O 0.810 0.352 0.758
O 0.523 0.658 0.330
O 0.186 0.688 0.469
O 0.454 0.369 0.420
O 0.139 0.972 0.079
O 0.810 0.965 0.173
O 0.192 0.654 0.239
O 0.863 0.031 0.917
O 0.474 0.004 0.631
O 0.849 0.683 0.640
O 0.486 0.338 0.674
O 0.160 0.309 0.357
O 0.534 0.985 0.372
Mn has 4 to 6 O at 1.87–2.27 Å (uncounted ones from 2.25); Cu has 4 or 5 O at 1.86–2.23 Å (uncounted ones from 2.31); Sn has 6 O at 1.96–2.14 Å.
Volume 10.87 Å³/atom. Energy +7.2 meV/atom.
By those neighbours, the Mn polyhedra share corners and edges with one another and form sheets; the Cu polyhedra share corners and edges with one another and form chains; the Sn polyhedra share corners and edges with one another and form sheets. All the bonds between cations and anions together form a three-dimensional network.

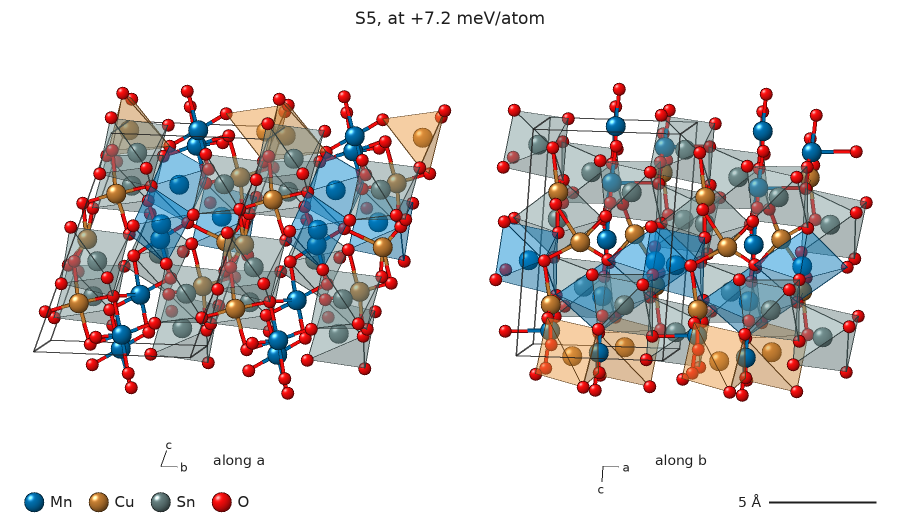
S5, at +7.2 meV/atom, seen along a (left) and along b (right), with its conventional cell outlined. Polyhedra are drawn round Mn, Cu and Sn where four to nine neighbours enclose it.

S6, with 60 atoms in the cell that was calculated:
P1; a 5.571, b 8.125, c 14.549, α 86.4, β 89.2, γ 82.7
Mn 0.427 0.093 0.748
Mn 0.255 0.750 0.750
Mn 0.082 0.408 0.752
Mn 0.755 0.749 0.750
Mn 0.923 0.588 0.253
Mn 0.747 0.257 0.253
Mn 0.243 0.256 0.252
Mn 0.427 0.579 0.405
Cu 0.035 0.664 0.960
Cu 0.518 0.887 0.923
Cu 0.990 0.609 0.578
Cu 0.475 0.827 0.537
Cu 0.542 0.168 0.466
Cu 0.009 0.393 0.424
Cu 0.476 0.119 0.073
Cu 0.956 0.332 0.038
Sn 0.954 0.076 0.599
Sn 0.550 0.426 0.901
Sn 0.938 0.085 0.896
Sn 0.568 0.420 0.600
Sn 0.444 0.578 0.100
Sn 0.573 0.905 0.253
Sn 0.059 0.920 0.405
Sn 0.059 0.915 0.098
O 0.147 0.184 0.684
O 0.023 0.652 0.822
O 0.833 0.287 0.517
O 0.358 0.316 0.817
O 0.272 0.530 0.663
O 0.814 0.512 0.680
O 0.521 0.655 0.831
O 0.237 0.970 0.839
O 0.487 0.849 0.679
O 0.855 0.876 0.982
O 0.669 0.210 0.981
O 0.693 0.987 0.822
O 0.666 0.621 0.520
O 0.247 0.025 0.506
O 0.877 0.323 0.844
O 0.988 0.848 0.671
O 0.629 0.182 0.657
O 0.261 0.473 0.995
O 0.643 0.691 0.184
O 0.518 0.137 0.318
O 0.334 0.793 0.018
O 0.877 0.815 0.316
O 0.763 0.035 0.156
O 0.298 0.019 0.173
O 0.015 0.149 0.329
O 0.716 0.473 0.341
O 0.976 0.352 0.179
O 0.360 0.379 0.483
O 0.182 0.700 0.483
O 0.182 0.480 0.323
O 0.143 0.124 0.013
O 0.733 0.528 0.008
O 0.377 0.807 0.349
O 0.480 0.350 0.172
O 0.124 0.681 0.158
O 0.770 0.971 0.496
Mn has 4 to 6 O at 1.87–2.24 Å (uncounted ones from 2.24); Cu has 4 or 5 O at 1.88–2.28 Å; Sn has 6 O at 1.96–2.15 Å.
Volume 10.87 Å³/atom. Energy +7.3 meV/atom.
By those neighbours, the Mn polyhedra share corners and edges with one another and form chains and sheets; the Cu polyhedra share corners and edges with one another and form chains; the Sn polyhedra share corners and edges with one another and form sheets. All the bonds between cations and anions together form a three-dimensional network.

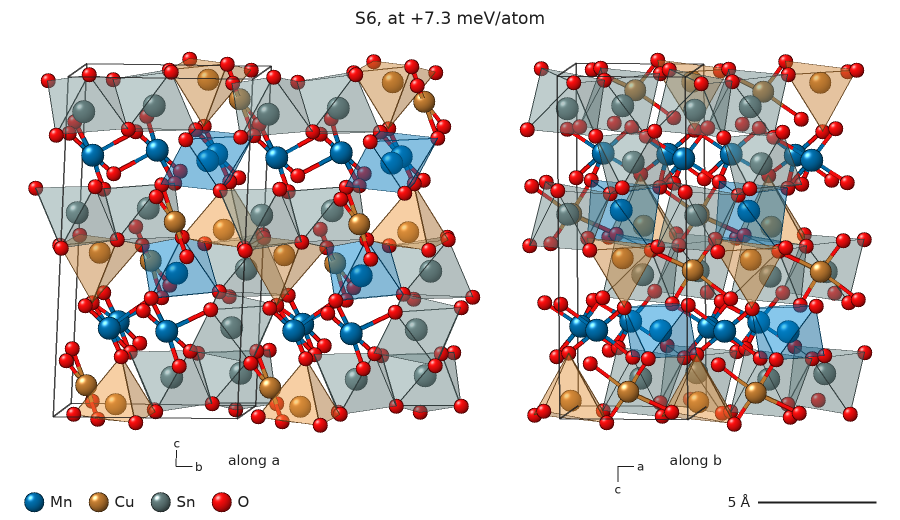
S6, at +7.3 meV/atom, seen along a (left) and along b (right), with its conventional cell outlined. Polyhedra are drawn round Mn, Cu and Sn where four to nine neighbours enclose it.

S7, with 60 atoms in the cell that was calculated:
P1; a 8.412, b 8.838, c 10.363, α 103.5, β 99.0, γ 114.8
Mn 0.998 0.499 0.996
Mn 0.082 0.585 0.738
Mn 0.250 0.749 0.250
Mn 0.414 0.918 0.757
Mn 0.498 0.003 0.497
Mn 0.577 0.080 0.243
Mn 0.749 0.254 0.746
Mn 0.670 0.474 0.498
Cu 0.146 0.224 0.851
Cu 0.248 0.392 0.203
Cu 0.762 0.613 0.795
Cu 0.846 0.782 0.152
Cu 0.652 0.720 0.361
Cu 0.740 0.900 0.701
Cu 0.263 0.109 0.299
Cu 0.354 0.276 0.646
Sn 0.531 0.338 0.008
Sn 0.912 0.420 0.264
Sn 0.463 0.663 0.987
Sn 0.823 0.027 0.010
Sn 0.171 0.971 0.987
Sn 0.031 0.840 0.516
Sn 0.968 0.165 0.488
Sn 0.337 0.531 0.515
O 0.652 0.286 0.155
O 0.004 0.365 0.831
O 0.286 0.250 0.059
O 0.333 0.703 0.834
O 0.025 0.706 0.897
O 0.821 0.473 0.654
O 0.259 0.601 0.084
O 0.976 0.291 0.100
O 0.988 0.622 0.170
O 0.482 0.500 0.372
O 0.713 0.748 0.941
O 0.188 0.531 0.340
O 0.529 0.494 0.637
O 0.606 0.598 0.132
O 0.119 0.437 0.593
O 0.737 0.398 0.913
O 0.873 0.571 0.413
O 0.386 0.402 0.866
O 0.164 0.799 0.666
O 0.503 0.860 0.333
O 0.786 0.764 0.562
O 0.838 0.207 0.333
O 0.526 0.200 0.396
O 0.317 0.963 0.159
O 0.762 0.107 0.582
O 0.471 0.795 0.602
O 0.493 0.137 0.664
O 0.972 0.006 0.865
O 0.214 0.249 0.440
O 0.675 0.034 0.839
O 0.024 0.995 0.134
O 0.111 0.103 0.633
O 0.617 0.934 0.097
O 0.232 0.891 0.415
O 0.376 0.066 0.900
O 0.889 0.903 0.366
Mn has 4 to 6 O at 1.86–2.25 Å (uncounted ones from 2.26); Cu has 4 or 5 O at 1.85–2.26 Å; Sn has 6 O at 1.96–2.15 Å.
Volume 10.86 Å³/atom. Energy +7.3 meV/atom.
By those neighbours, the Mn polyhedra share corners and edges with one another and form chains; the Cu polyhedra share corners and edges with one another and form chains; the Sn polyhedra share corners and edges with one another and form sheets. All the bonds between cations and anions together form a three-dimensional network.

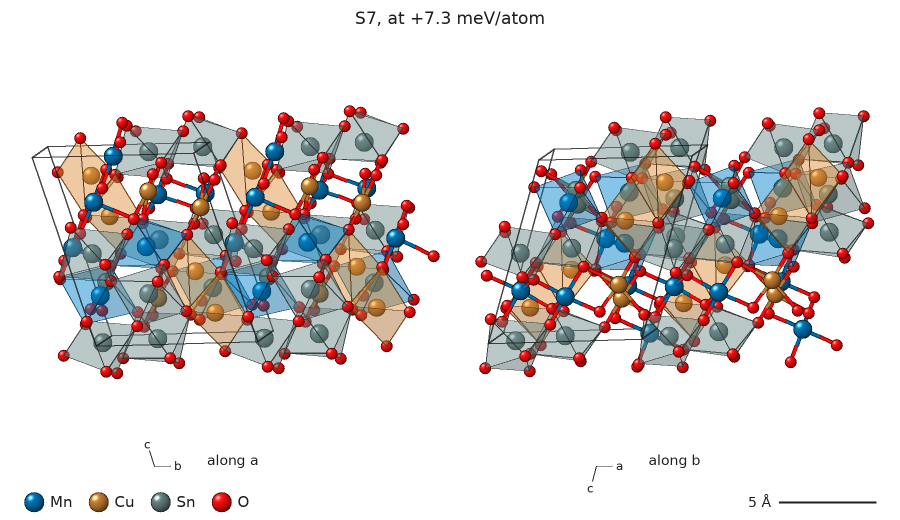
S7, at +7.3 meV/atom, seen along a (left) and along b (right), with its conventional cell outlined. Polyhedra are drawn round Mn, Cu and Sn where four to nine neighbours enclose it.

S8, with 60 atoms in the cell that was calculated:
P1; a 5.566, b 8.416, c 14.576, α 92.1, β 95.4, γ 106.1
Mn 0.670 0.502 0.856
Mn 0.326 0.335 0.690
Mn 0.976 0.162 0.516
Mn 0.825 0.335 0.687
Mn 0.087 0.270 0.922
Mn 0.160 0.007 0.357
Mn 0.818 0.836 0.185
Mn 0.313 0.836 0.186
Cu 0.958 0.979 0.748
Cu 0.570 0.147 0.843
Cu 0.072 0.527 0.531
Cu 0.673 0.692 0.621
Cu 0.446 0.465 0.251
Cu 0.061 0.641 0.341
Cu 0.559 0.035 0.033
Cu 0.168 0.200 0.115
Sn 0.253 0.727 0.773
Sn 0.382 0.945 0.599
Sn 0.031 0.901 0.941
Sn 0.753 0.224 0.273
Sn 0.457 0.658 0.012
Sn 0.876 0.438 0.098
Sn 0.597 0.778 0.427
Sn 0.536 0.389 0.445
O 0.464 0.652 0.872
O 0.008 0.179 0.671
O 0.287 0.956 0.840
O 0.174 0.018 0.502
O 0.271 0.359 0.532
O 0.799 0.327 0.531
O 0.504 0.167 0.676
O 0.380 0.314 0.838
O 0.643 0.493 0.701
O 0.866 0.050 0.862
O 0.351 0.716 0.531
O 0.859 0.344 0.842
O 0.258 0.133 0.999
O 0.564 0.836 0.703
O 0.682 0.980 0.518
O 0.145 0.505 0.695
O 0.957 0.690 0.856
O 0.070 0.831 0.669
O 0.963 0.151 0.370
O 0.495 0.677 0.162
O 0.777 0.454 0.338
O 0.684 0.517 0.000
O 0.765 0.866 0.030
O 0.281 0.836 0.032
O 0.993 0.666 0.176
O 0.862 0.810 0.339
O 0.132 0.992 0.201
O 0.364 0.545 0.366
O 0.844 0.210 0.037
O 0.336 0.841 0.340
O 0.766 0.622 0.505
O 0.067 0.342 0.204
O 0.164 0.466 0.015
O 0.635 0.001 0.196
O 0.455 0.187 0.355
O 0.562 0.325 0.169
Mn has 4 to 6 O at 1.86–2.26 Å (uncounted ones from 2.25); Cu has 4 or 5 O at 1.84–2.23 Å; Sn has 6 O at 1.95–2.17 Å.
Volume 10.86 Å³/atom. Energy +7.4 meV/atom.
By those neighbours, the Mn polyhedra share corners and edges with one another and form chains; the Cu polyhedra share corners and edges with one another and form chains; the Sn polyhedra share corners and edges with one another and form sheets. All the bonds between cations and anions together form a three-dimensional network.

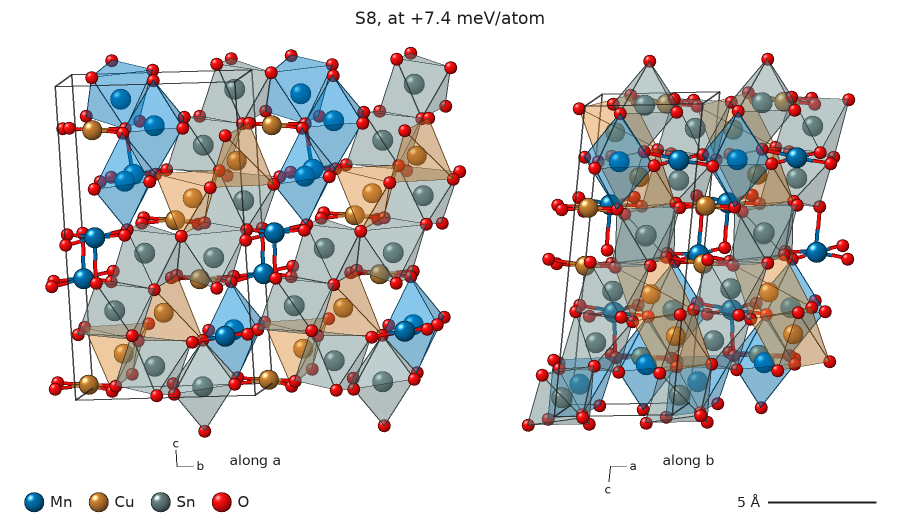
S8, at +7.4 meV/atom, seen along a (left) and along b (right), with its conventional cell outlined. Polyhedra are drawn round Mn, Cu and Sn where four to nine neighbours enclose it.

S9, with 60 atoms in the cell that was calculated:
P1; a 8.151, b 8.718, c 11.105, α 68.3, β 83.1, γ 62.8
Mn 0.155 0.501 0.909
Mn 0.500 0.499 0.999
Mn 0.844 0.496 0.088
Mn 0.491 0.501 0.750
Mn 0.160 0.499 0.413
Mn 0.493 0.498 0.499
Mn 0.503 0.495 0.250
Mn 0.024 0.802 0.580
Cu 0.373 0.920 0.001
Cu 0.185 0.850 0.776
Cu 0.813 0.145 0.223
Cu 0.631 0.074 0.000
Cu 0.375 0.934 0.502
Cu 0.191 0.844 0.285
Cu 0.811 0.143 0.723
Cu 0.646 0.065 0.505
Sn 0.326 0.198 0.226
Sn 0.678 0.801 0.775
Sn 0.019 0.792 0.083
Sn 0.985 0.195 0.923
Sn 0.324 0.195 0.727
Sn 0.839 0.504 0.588
Sn 0.671 0.804 0.270
Sn 0.989 0.192 0.421
O 0.134 0.368 0.083
O 0.530 0.639 0.080
O 0.200 0.030 0.328
O 0.867 0.627 0.917
O 0.810 0.317 0.039
O 0.813 0.346 0.260
O 0.518 0.657 0.825
O 0.190 0.678 0.961
O 0.468 0.358 0.918
O 0.149 0.976 0.583
O 0.818 0.958 0.673
O 0.186 0.649 0.736
O 0.875 0.018 0.423
O 0.465 0.012 0.126
O 0.837 0.683 0.140
O 0.484 0.339 0.172
O 0.157 0.316 0.856
O 0.534 0.988 0.872
O 0.124 0.367 0.586
O 0.542 0.632 0.579
O 0.193 0.032 0.828
O 0.870 0.632 0.405
O 0.807 0.313 0.537
O 0.806 0.342 0.764
O 0.519 0.656 0.326
O 0.190 0.675 0.468
O 0.472 0.353 0.419
O 0.142 0.963 0.083
O 0.808 0.964 0.172
O 0.194 0.644 0.244
O 0.864 0.024 0.921
O 0.471 0.013 0.628
O 0.832 0.693 0.644
O 0.477 0.340 0.673
O 0.162 0.316 0.357
O 0.538 0.989 0.369
Mn has 4 to 6 O at 1.86–2.26 Å (uncounted ones from 2.27); Cu has 4 or 5 O at 1.86–2.25 Å; Sn has 6 O at 1.94–2.15 Å.
Volume 10.85 Å³/atom. Energy +7.4 meV/atom.
By those neighbours, the Mn polyhedra share corners and edges with one another and form sheets; the Cu polyhedra share corners and edges with one another and form chains; the Sn polyhedra share corners and edges with one another and form sheets. All the bonds between cations and anions together form a three-dimensional network.

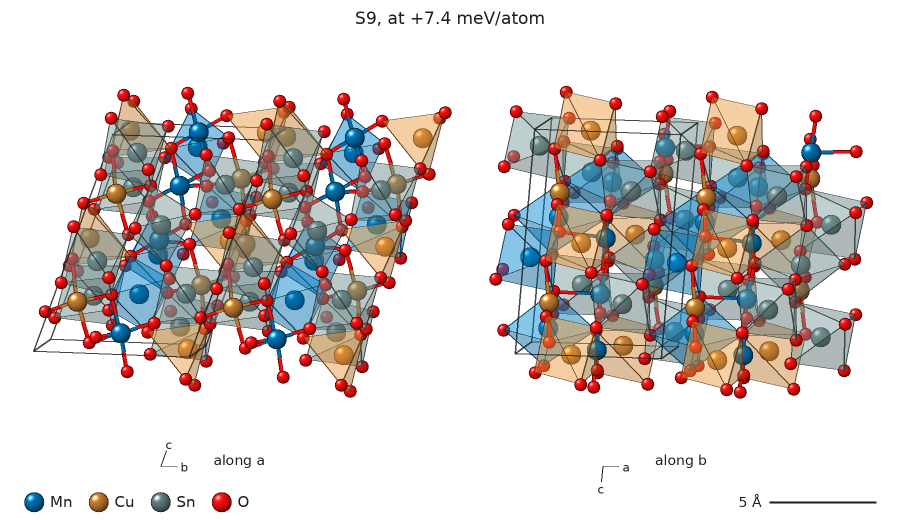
S9, at +7.4 meV/atom, seen along a (left) and along b (right), with its conventional cell outlined. Polyhedra are drawn round Mn, Cu and Sn where four to nine neighbours enclose it.

S10, with 60 atoms in the cell that was calculated:
P1; a 8.433, b 8.796, c 10.433, α 103.8, β 98.7, γ 115.1
Mn 0.911 0.405 0.258
Mn 0.996 0.490 0.004
Mn 0.079 0.574 0.745
Mn 0.248 0.742 0.251
Mn 0.826 0.017 0.014
Mn 0.499 0.992 0.499
Mn 0.589 0.079 0.244
Mn 0.749 0.242 0.754
Cu 0.148 0.231 0.873
Cu 0.227 0.377 0.204
Cu 0.761 0.607 0.803
Cu 0.856 0.783 0.157
Cu 0.645 0.714 0.356
Cu 0.749 0.890 0.708
Cu 0.264 0.101 0.304
Cu 0.346 0.274 0.656
Sn 0.537 0.341 0.021
Sn 0.471 0.667 0.994
Sn 0.168 0.969 0.000
Sn 0.031 0.830 0.512
Sn 0.416 0.913 0.764
Sn 0.963 0.155 0.492
Sn 0.323 0.517 0.511
Sn 0.674 0.464 0.493
O 0.661 0.295 0.170
O 0.003 0.357 0.836
O 0.288 0.252 0.066
O 0.336 0.705 0.839
O 0.027 0.703 0.900
O 0.820 0.462 0.666
O 0.260 0.598 0.084
O 0.961 0.277 0.102
O 0.994 0.631 0.168
O 0.471 0.494 0.368
O 0.717 0.755 0.944
O 0.172 0.520 0.341
O 0.525 0.489 0.639
O 0.613 0.602 0.137
O 0.120 0.429 0.602
O 0.735 0.392 0.918
O 0.877 0.558 0.404
O 0.389 0.402 0.875
O 0.153 0.783 0.662
O 0.504 0.854 0.335
O 0.787 0.745 0.565
O 0.836 0.200 0.343
O 0.529 0.199 0.403
O 0.329 0.964 0.164
O 0.759 0.096 0.587
O 0.474 0.782 0.600
O 0.487 0.119 0.671
O 0.975 0.006 0.879
O 0.213 0.239 0.446
O 0.686 0.031 0.839
O 0.038 0.996 0.149
O 0.105 0.090 0.634
O 0.626 0.938 0.098
O 0.237 0.888 0.418
O 0.376 0.067 0.913
O 0.886 0.893 0.370
Mn has 4 to 6 O at 1.86–2.26 Å (uncounted ones from 2.28); Cu has 4 or 5 O at 1.87–2.26 Å; Sn has 6 O at 1.96–2.16 Å.
Volume 10.87 Å³/atom. Energy +7.4 meV/atom.
By those neighbours, the Mn polyhedra share corners and edges with one another and form sheets; the Cu polyhedra share corners and edges with one another and form chains; the Sn polyhedra share corners and edges with one another and form sheets. All the bonds between cations and anions together form a three-dimensional network.

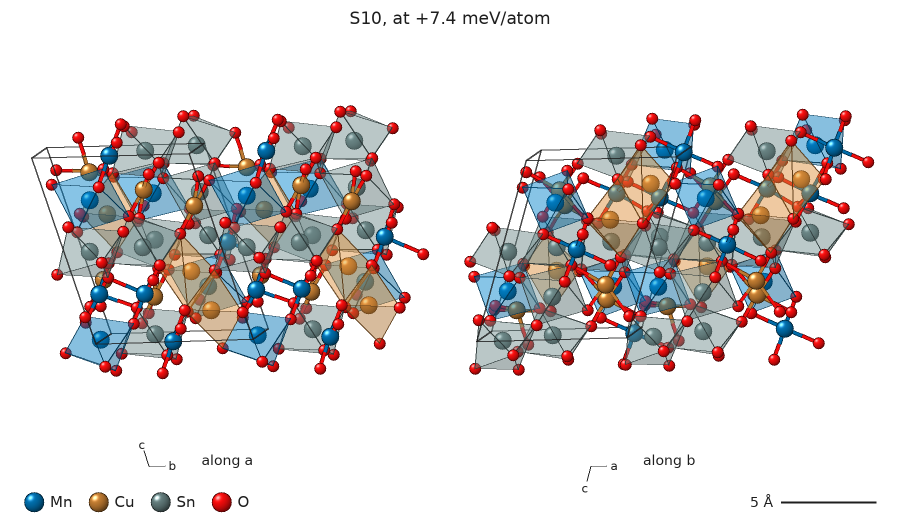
S10, at +7.4 meV/atom, seen along a (left) and along b (right), with its conventional cell outlined. Polyhedra are drawn round Mn, Cu and Sn where four to nine neighbours enclose it.

S11, with 60 atoms in the cell that was calculated:
P1; a 8.439, b 8.801, c 10.419, α 103.8, β 98.6, γ 115.1
Mn 0.000 0.489 0.000
Mn 0.088 0.580 0.747
Mn 0.253 0.743 0.252
Mn 0.823 0.011 0.008
Mn 0.418 0.913 0.762
Mn 0.500 0.993 0.502
Mn 0.584 0.072 0.243
Mn 0.748 0.240 0.753
Cu 0.145 0.224 0.868
Cu 0.240 0.379 0.204
Cu 0.766 0.608 0.806
Cu 0.851 0.784 0.156
Cu 0.650 0.719 0.361
Cu 0.740 0.888 0.709
Cu 0.264 0.100 0.302
Cu 0.353 0.275 0.659
Sn 0.533 0.333 0.012
Sn 0.913 0.405 0.258
Sn 0.469 0.664 0.992
Sn 0.172 0.967 0.996
Sn 0.039 0.837 0.522
Sn 0.969 0.159 0.492
Sn 0.331 0.523 0.517
Sn 0.674 0.465 0.498
O 0.649 0.288 0.167
O 0.004 0.355 0.834
O 0.288 0.247 0.062
O 0.337 0.698 0.839
O 0.031 0.701 0.904
O 0.826 0.467 0.668
O 0.261 0.595 0.086
O 0.969 0.272 0.097
O 0.991 0.615 0.173
O 0.478 0.497 0.372
O 0.720 0.751 0.947
O 0.186 0.522 0.342
O 0.529 0.492 0.643
O 0.611 0.597 0.135
O 0.119 0.431 0.599
O 0.739 0.393 0.918
O 0.882 0.564 0.413
O 0.388 0.398 0.872
O 0.166 0.791 0.668
O 0.506 0.855 0.336
O 0.789 0.749 0.567
O 0.839 0.204 0.340
O 0.531 0.200 0.401
O 0.327 0.959 0.163
O 0.762 0.098 0.584
O 0.473 0.788 0.604
O 0.494 0.133 0.666
O 0.970 0.001 0.876
O 0.215 0.242 0.444
O 0.674 0.028 0.838
O 0.040 0.992 0.147
O 0.110 0.096 0.638
O 0.630 0.936 0.099
O 0.237 0.887 0.418
O 0.377 0.060 0.905
O 0.891 0.896 0.373
Mn has 4 to 6 O at 1.86–2.26 Å (uncounted ones from 2.25); Cu has 4 or 5 O at 1.85–2.30 Å (uncounted ones from 2.28); Sn has 6 O at 1.96–2.14 Å.
Volume 10.87 Å³/atom. Energy +7.6 meV/atom.
By those neighbours, the Mn polyhedra share corners and edges with one another and form sheets; the Cu polyhedra share corners and edges with one another and form chains; the Sn polyhedra share corners and edges with one another and form sheets. All the bonds between cations and anions together form a three-dimensional network.

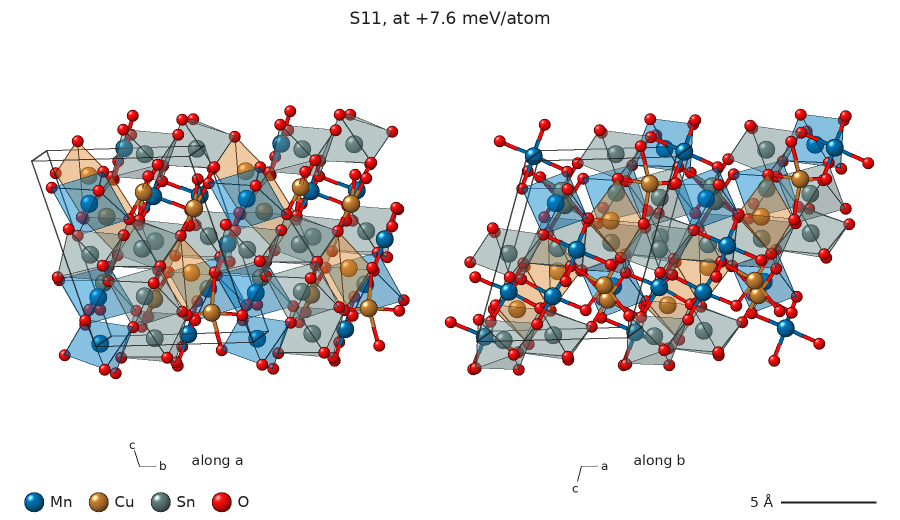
S11, at +7.6 meV/atom, seen along a (left) and along b (right), with its conventional cell outlined. Polyhedra are drawn round Mn, Cu and Sn where four to nine neighbours enclose it.

S12, with 60 atoms in the cell that was calculated:
P1; a 5.562, b 8.144, c 14.514, α 86.8, β 90.0, γ 83.3
Mn 0.421 0.092 0.747
Mn 0.250 0.750 0.749
Mn 0.078 0.407 0.749
Mn 0.749 0.750 0.749
Mn 0.931 0.597 0.252
Mn 0.756 0.259 0.250
Mn 0.247 0.255 0.248
Mn 0.052 0.926 0.405
Cu 0.039 0.668 0.958
Cu 0.517 0.888 0.922
Cu 0.986 0.615 0.576
Cu 0.460 0.834 0.532
Cu 0.527 0.160 0.466
Cu 0.012 0.381 0.423
Cu 0.484 0.121 0.072
Cu 0.961 0.336 0.036
Sn 0.944 0.071 0.596
Sn 0.550 0.427 0.900
Sn 0.938 0.088 0.895
Sn 0.563 0.415 0.601
Sn 0.450 0.581 0.098
Sn 0.582 0.912 0.255
Sn 0.432 0.582 0.402
Sn 0.064 0.919 0.097
O 0.141 0.181 0.682
O 0.019 0.651 0.821
O 0.821 0.286 0.515
O 0.354 0.315 0.816
O 0.269 0.528 0.661
O 0.518 0.655 0.830
O 0.689 0.987 0.821
O 0.233 0.971 0.838
O 0.480 0.849 0.679
O 0.858 0.878 0.981
O 0.672 0.213 0.980
O 0.982 0.846 0.670
O 0.648 0.619 0.516
O 0.228 0.027 0.500
O 0.873 0.324 0.841
O 0.811 0.514 0.676
O 0.625 0.180 0.657
O 0.262 0.476 0.993
O 0.650 0.696 0.185
O 0.525 0.143 0.316
O 0.337 0.795 0.018
O 0.887 0.821 0.320
O 0.771 0.037 0.155
O 0.308 0.022 0.172
O 0.019 0.158 0.326
O 0.731 0.476 0.338
O 0.982 0.359 0.177
O 0.349 0.373 0.485
O 0.175 0.711 0.485
O 0.191 0.483 0.324
O 0.146 0.128 0.012
O 0.735 0.530 0.007
O 0.374 0.815 0.347
O 0.484 0.355 0.170
O 0.132 0.686 0.159
O 0.751 0.967 0.496
Mn has 4 to 6 O at 1.85–2.26 Å (uncounted ones from 2.25); Cu has 4 or 5 O at 1.87–2.25 Å; Sn has 6 O at 1.95–2.15 Å.
Volume 10.86 Å³/atom. Energy +7.6 meV/atom.
By those neighbours, the Mn polyhedra share corners and edges with one another and form sheets; the Cu polyhedra share corners and edges with one another and form chains; the Sn polyhedra share corners and edges with one another and form sheets. All the bonds between cations and anions together form a three-dimensional network.

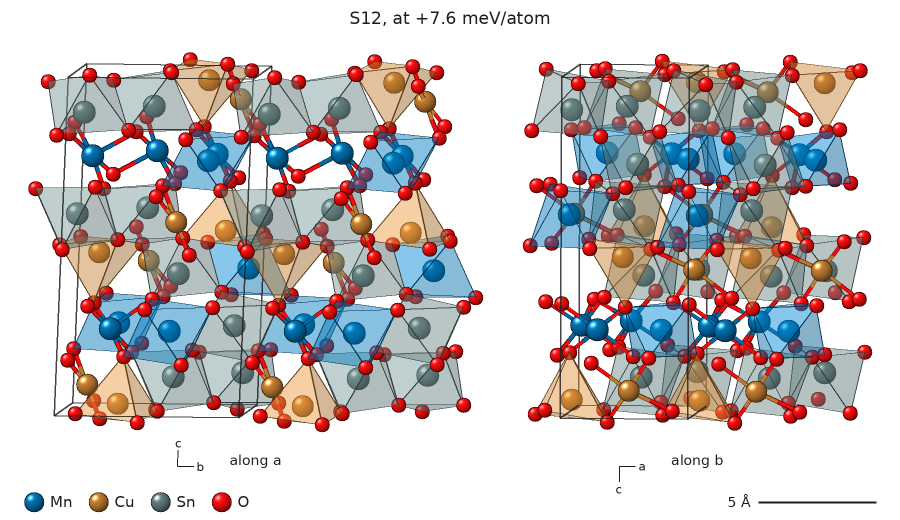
S12, at +7.6 meV/atom, seen along a (left) and along b (right), with its conventional cell outlined. Polyhedra are drawn round Mn, Cu and Sn where four to nine neighbours enclose it.

S13, with 60 atoms in the cell that was calculated:
P1; a 8.720, b 9.143, c 9.285, α 104.2, β 100.5, γ 108.7
Mn 0.504 0.005 0.161
Mn 0.249 0.751 0.246
Mn 0.990 0.489 0.329
Mn 0.498 0.998 0.498
Mn 0.111 0.917 0.932
Mn 0.746 0.248 0.750
Mn 0.488 0.991 0.831
Mn 0.998 0.503 0.000
Cu 0.889 0.814 0.186
Cu 0.272 0.119 0.308
Cu 0.220 0.371 0.183
Cu 0.613 0.686 0.316
Cu 0.387 0.315 0.684
Cu 0.778 0.635 0.821
Cu 0.729 0.879 0.689
Cu 0.120 0.179 0.820
Sn 0.418 0.613 0.940
Sn 0.092 0.891 0.569
Sn 0.394 0.592 0.571
Sn 0.911 0.105 0.435
Sn 0.010 0.513 0.669
Sn 0.585 0.387 0.063
Sn 0.606 0.405 0.423
Sn 0.885 0.085 0.071
O 0.484 0.848 0.980
O 0.011 0.653 0.185
O 0.542 0.575 0.770
O 0.018 0.648 0.521
O 0.235 0.557 0.367
O 0.982 0.336 0.143
O 0.253 0.911 0.431
O 0.256 0.938 0.123
O 0.485 0.842 0.314
O 0.379 0.350 0.487
O 0.965 0.926 0.741
O 0.510 0.158 0.349
O 0.120 0.148 0.016
O 0.628 0.635 0.107
O 0.754 0.438 0.277
O 0.243 0.585 0.065
O 0.743 0.060 0.224
O 0.876 0.859 0.400
O 0.978 0.342 0.474
O 0.511 0.155 0.681
O 0.039 0.072 0.270
O 0.520 0.151 0.018
O 0.738 0.063 0.866
O 0.490 0.839 0.645
O 0.754 0.414 0.932
O 0.754 0.442 0.633
O 0.986 0.355 0.807
O 0.866 0.848 0.991
O 0.456 0.421 0.229
O 0.015 0.675 0.862
O 0.623 0.650 0.512
O 0.127 0.138 0.607
O 0.257 0.936 0.774
O 0.744 0.085 0.567
O 0.255 0.565 0.724
O 0.370 0.362 0.894
Mn has 4 to 6 O at 1.85–2.24 Å (uncounted ones from 2.25); Cu has 4 or 5 O at 1.88–2.22 Å (uncounted ones from 2.29); Sn has 6 O at 1.95–2.15 Å.
Volume 10.86 Å³/atom. Energy +7.7 meV/atom.
By those neighbours, the Mn polyhedra share corners and edges with one another and form sheets; the Cu polyhedra share corners and edges with one another and form chains; the Sn polyhedra share corners and edges with one another and form a three-dimensional network. All the bonds between cations and anions together form a three-dimensional network.

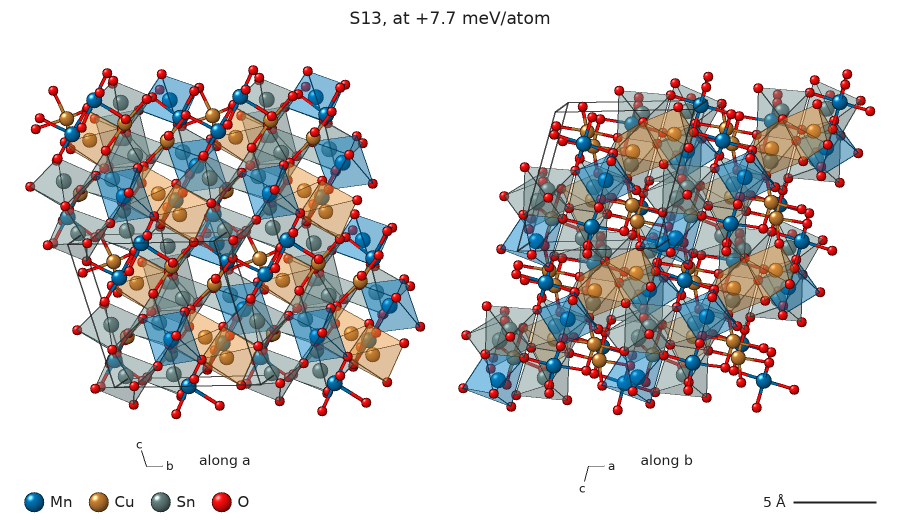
S13, at +7.7 meV/atom, seen along a (left) and along b (right), with its conventional cell outlined. Polyhedra are drawn round Mn, Cu and Sn where four to nine neighbours enclose it.

S14, with 60 atoms in the cell that was calculated:
P1; a 5.568, b 8.413, c 14.556, α 91.9, β 95.4, γ 105.8
Mn 0.677 0.509 0.856
Mn 0.327 0.339 0.684
Mn 0.977 0.167 0.512
Mn 0.826 0.339 0.683
Mn 0.164 0.013 0.354
Mn 0.828 0.840 0.187
Mn 0.318 0.840 0.184
Mn 0.890 0.447 0.100
Cu 0.961 0.979 0.746
Cu 0.571 0.146 0.839
Cu 0.075 0.532 0.528
Cu 0.679 0.696 0.619
Cu 0.446 0.470 0.248
Cu 0.063 0.645 0.336
Cu 0.583 0.042 0.033
Cu 0.185 0.212 0.118
Sn 0.263 0.729 0.772
Sn 0.385 0.949 0.597
Sn 0.101 0.281 0.925
Sn 0.050 0.900 0.942
Sn 0.753 0.230 0.269
Sn 0.488 0.662 0.016
Sn 0.599 0.783 0.425
Sn 0.540 0.395 0.442
O 0.478 0.657 0.872
O 0.010 0.183 0.670
O 0.294 0.957 0.838
O 0.177 0.024 0.500
O 0.273 0.363 0.530
O 0.802 0.332 0.530
O 0.505 0.170 0.675
O 0.377 0.318 0.839
O 0.643 0.496 0.699
O 0.874 0.050 0.863
O 0.355 0.720 0.530
O 0.847 0.345 0.836
O 0.275 0.130 0.002
O 0.571 0.841 0.702
O 0.685 0.984 0.516
O 0.149 0.508 0.695
O 0.968 0.692 0.854
O 0.076 0.834 0.668
O 0.966 0.159 0.366
O 0.507 0.682 0.163
O 0.779 0.460 0.336
O 0.713 0.518 0.003
O 0.787 0.872 0.030
O 0.308 0.840 0.030
O 0.002 0.673 0.174
O 0.867 0.817 0.339
O 0.139 0.997 0.200
O 0.367 0.550 0.365
O 0.863 0.224 0.033
O 0.339 0.846 0.338
O 0.770 0.627 0.503
O 0.062 0.353 0.199
O 0.187 0.478 0.013
O 0.642 0.006 0.193
O 0.460 0.191 0.355
O 0.553 0.325 0.168
Mn has 4 to 6 O at 1.85–2.28 Å (uncounted ones from 2.26); Cu has 4 or 5 O at 1.86–2.23 Å; Sn has 6 O at 1.94–2.13 Å.
Volume 10.87 Å³/atom. Energy +7.8 meV/atom.
By those neighbours, the Mn polyhedra share corners and edges with one another and form sheets; the Cu polyhedra share corners and edges with one another and form chains; the Sn polyhedra share corners and edges with one another and form sheets. All the bonds between cations and anions together form a three-dimensional network.

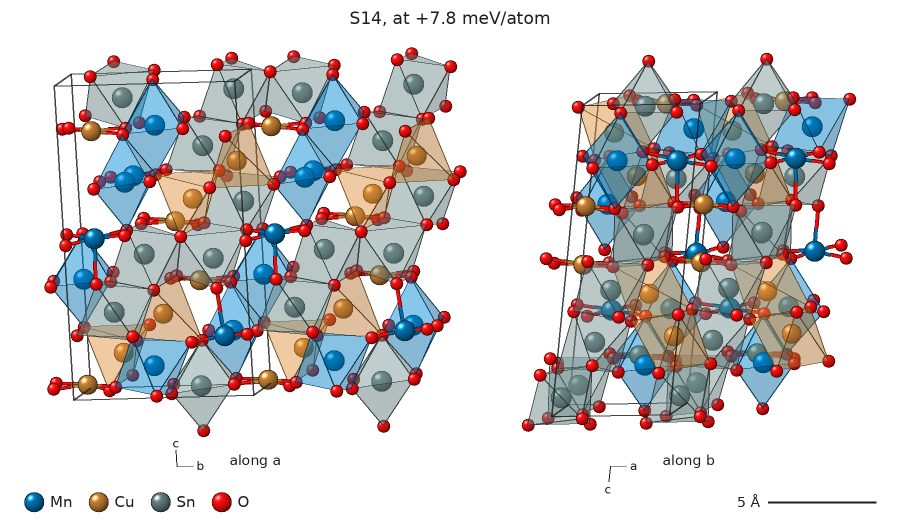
S14, at +7.8 meV/atom, seen along a (left) and along b (right), with its conventional cell outlined. Polyhedra are drawn round Mn, Cu and Sn where four to nine neighbours enclose it.

S15, with 60 atoms in the cell that was calculated:
P1; a 8.700, b 9.145, c 9.305, α 104.4, β 99.8, γ 109.1
Mn 0.507 0.007 0.167
Mn 0.250 0.745 0.252
Mn 0.992 0.492 0.329
Mn 0.498 0.996 0.501
Mn 0.402 0.596 0.573
Mn 0.746 0.247 0.748
Mn 0.491 0.988 0.834
Mn 0.000 0.500 0.000
Cu 0.892 0.815 0.187
Cu 0.277 0.128 0.319
Cu 0.221 0.377 0.189
Cu 0.601 0.682 0.313
Cu 0.392 0.326 0.685
Cu 0.779 0.626 0.822
Cu 0.721 0.871 0.686
Cu 0.119 0.188 0.816
Sn 0.420 0.613 0.936
Sn 0.089 0.891 0.567
Sn 0.115 0.917 0.932
Sn 0.912 0.104 0.435
Sn 0.018 0.510 0.664
Sn 0.585 0.387 0.064
Sn 0.608 0.411 0.427
Sn 0.885 0.090 0.073
O 0.481 0.850 0.983
O 0.012 0.654 0.182
O 0.549 0.573 0.776
O 0.018 0.649 0.523
O 0.232 0.559 0.363
O 0.981 0.337 0.141
O 0.254 0.912 0.433
O 0.263 0.943 0.135
O 0.486 0.843 0.316
O 0.381 0.359 0.490
O 0.959 0.925 0.733
O 0.514 0.162 0.356
O 0.120 0.153 0.012
O 0.627 0.637 0.107
O 0.754 0.439 0.278
O 0.244 0.586 0.063
O 0.743 0.055 0.223
O 0.877 0.859 0.397
O 0.974 0.338 0.468
O 0.511 0.152 0.684
O 0.042 0.077 0.268
O 0.519 0.150 0.018
O 0.738 0.058 0.867
O 0.482 0.831 0.647
O 0.756 0.413 0.932
O 0.759 0.442 0.632
O 0.987 0.353 0.805
O 0.881 0.852 0.991
O 0.456 0.421 0.230
O 0.017 0.668 0.859
O 0.615 0.651 0.510
O 0.130 0.139 0.604
O 0.253 0.935 0.778
O 0.744 0.084 0.568
O 0.263 0.565 0.719
O 0.370 0.360 0.895
Mn has 4 to 6 O at 1.86–2.26 Å (uncounted ones from 2.26); Cu has 4 or 5 O at 1.84–2.28 Å; Sn has 6 O at 1.96–2.15 Å.
Volume 10.86 Å³/atom. Energy +7.9 meV/atom.
By those neighbours, the Mn polyhedra share corners and edges with one another and form sheets; the Cu polyhedra share corners and edges with one another and form chains; the Sn polyhedra share corners and edges with one another and form a three-dimensional network. All the bonds between cations and anions together form a three-dimensional network.

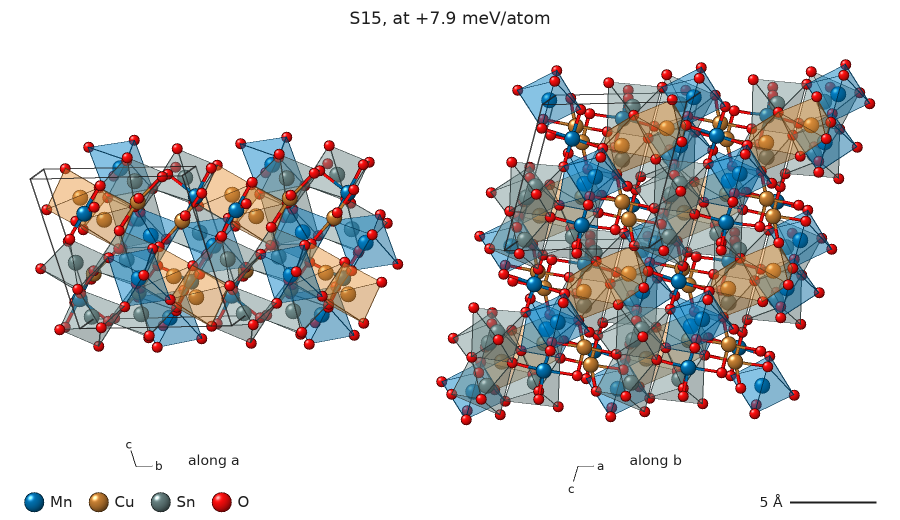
S15, at +7.9 meV/atom, seen along a (left) and along b (right), with its conventional cell outlined. Polyhedra are drawn round Mn, Cu and Sn where four to nine neighbours enclose it.

S16, with 60 atoms in the cell that was calculated:
P1; a 8.156, b 8.719, c 11.105, α 68.4, β 82.9, γ 62.7
Mn 0.156 0.507 0.914
Mn 0.494 0.504 0.004
Mn 0.498 0.505 0.752
Mn 0.158 0.503 0.417
Mn 0.501 0.505 0.504
Mn 0.842 0.504 0.588
Mn 0.499 0.502 0.257
Mn 0.982 0.200 0.429
Cu 0.369 0.939 0.005
Cu 0.184 0.855 0.782
Cu 0.812 0.149 0.233
Cu 0.628 0.084 0.008
Cu 0.355 0.939 0.505
Cu 0.187 0.856 0.288
Cu 0.807 0.158 0.718
Cu 0.626 0.076 0.503
Sn 0.315 0.208 0.235
Sn 0.841 0.504 0.096
Sn 0.669 0.809 0.774
Sn 0.018 0.808 0.087
Sn 0.980 0.207 0.919
Sn 0.324 0.203 0.729
Sn 0.669 0.813 0.283
Sn 0.011 0.805 0.583
O 0.123 0.377 0.089
O 0.543 0.639 0.085
O 0.178 0.049 0.336
O 0.866 0.641 0.913
O 0.806 0.318 0.042
O 0.807 0.348 0.273
O 0.516 0.662 0.832
O 0.188 0.684 0.968
O 0.466 0.363 0.923
O 0.127 0.977 0.588
O 0.799 0.972 0.675
O 0.188 0.653 0.745
O 0.855 0.025 0.423
O 0.461 0.021 0.134
O 0.835 0.699 0.148
O 0.474 0.349 0.176
O 0.159 0.321 0.862
O 0.531 0.995 0.875
O 0.132 0.375 0.590
O 0.526 0.648 0.584
O 0.194 0.037 0.833
O 0.866 0.642 0.419
O 0.813 0.324 0.535
O 0.808 0.356 0.759
O 0.516 0.667 0.329
O 0.193 0.681 0.468
O 0.469 0.363 0.424
O 0.138 0.979 0.086
O 0.802 0.973 0.179
O 0.192 0.656 0.246
O 0.860 0.035 0.925
O 0.460 0.016 0.632
O 0.837 0.686 0.647
O 0.483 0.345 0.677
O 0.156 0.329 0.360
O 0.523 0.998 0.378
Mn has 4 to 6 O at 1.86–2.25 Å (uncounted ones from 2.25); Cu has 4 or 5 O at 1.88–2.26 Å; Sn has 6 O at 1.96–2.15 Å.
Volume 10.86 Å³/atom. Energy +8.0 meV/atom.
By those neighbours, the Mn polyhedra share corners and edges with one another and form sheets; the Cu polyhedra share corners and edges with one another and form chains; the Sn polyhedra share corners and edges with one another and form sheets. All the bonds between cations and anions together form a three-dimensional network.

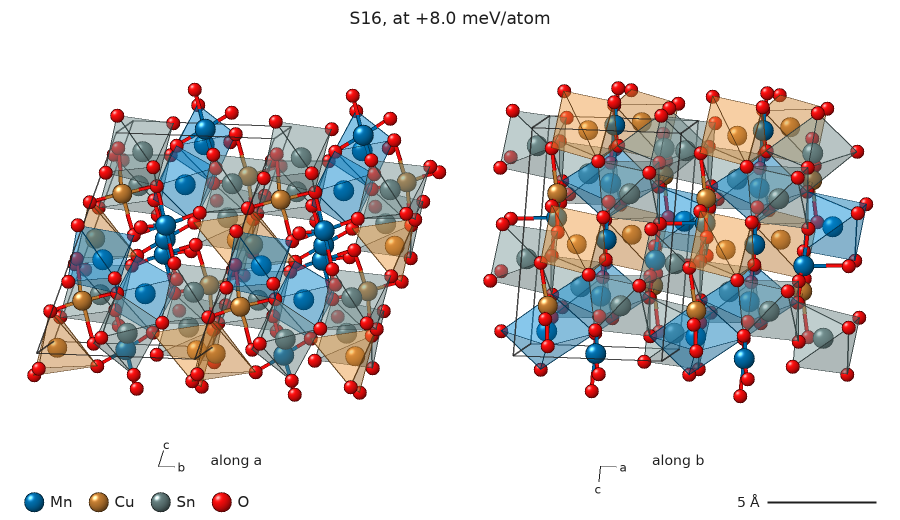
S16, at +8.0 meV/atom, seen along a (left) and along b (right), with its conventional cell outlined. Polyhedra are drawn round Mn, Cu and Sn where four to nine neighbours enclose it.

S17, with 60 atoms in the cell that was calculated:
P1; a 8.391, b 8.806, c 10.427, α 103.8, β 98.9, γ 114.6
Mn 0.927 0.425 0.256
Mn 0.015 0.522 0.002
Mn 0.100 0.597 0.745
Mn 0.265 0.762 0.255
Mn 0.147 0.241 0.833
Mn 0.429 0.928 0.761
Mn 0.517 0.011 0.506
Mn 0.597 0.094 0.245
Cu 0.254 0.402 0.204
Cu 0.772 0.617 0.802
Cu 0.865 0.791 0.152
Cu 0.764 0.269 0.752
Cu 0.661 0.731 0.351
Cu 0.752 0.903 0.704
Cu 0.273 0.121 0.300
Cu 0.368 0.266 0.626
Sn 0.551 0.352 0.015
Sn 0.480 0.674 0.993
Sn 0.838 0.039 0.013
Sn 0.190 0.989 0.993
Sn 0.046 0.840 0.514
Sn 0.972 0.167 0.486
Sn 0.337 0.539 0.513
Sn 0.687 0.483 0.490
O 0.679 0.304 0.164
O 0.346 0.712 0.838
O 0.309 0.264 0.070
O 0.169 0.788 0.669
O 0.047 0.723 0.898
O 0.035 0.411 0.828
O 0.275 0.616 0.089
O 0.987 0.304 0.099
O 0.010 0.650 0.170
O 0.485 0.515 0.368
O 0.728 0.759 0.945
O 0.188 0.539 0.340
O 0.537 0.500 0.633
O 0.626 0.614 0.141
O 0.130 0.446 0.601
O 0.757 0.420 0.921
O 0.891 0.574 0.401
O 0.413 0.420 0.878
O 0.846 0.497 0.662
O 0.520 0.875 0.339
O 0.799 0.764 0.561
O 0.848 0.214 0.336
O 0.540 0.218 0.402
O 0.336 0.980 0.165
O 0.779 0.110 0.588
O 0.482 0.802 0.606
O 0.502 0.141 0.670
O 0.987 0.015 0.869
O 0.221 0.259 0.441
O 0.686 0.034 0.842
O 0.040 0.008 0.138
O 0.126 0.103 0.628
O 0.631 0.945 0.100
O 0.252 0.906 0.422
O 0.392 0.077 0.902
O 0.904 0.909 0.368
Mn has 4 to 6 O at 1.84–2.24 Å (uncounted ones from 2.26); Cu has 4 or 5 O at 1.87–2.31 Å (uncounted ones from 2.35); Sn has 6 O at 1.96–2.15 Å.
Volume 10.86 Å³/atom. Energy +8.1 meV/atom.
By those neighbours, the Mn polyhedra share corners and edges with one another and form sheets; the Cu polyhedra share corners and edges with one another and form chains; the Sn polyhedra share edges with one another and form chains. All the bonds between cations and anions together form a three-dimensional network.

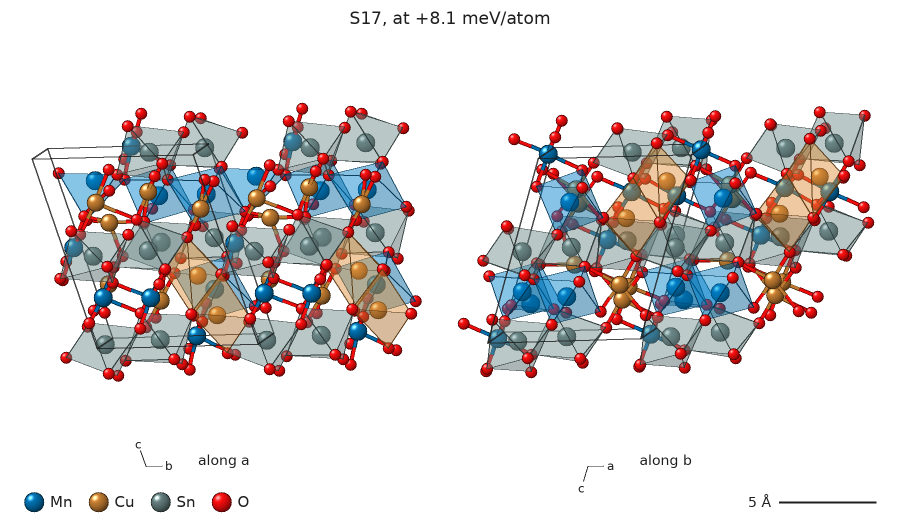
S17, at +8.1 meV/atom, seen along a (left) and along b (right), with its conventional cell outlined. Polyhedra are drawn round Mn, Cu and Sn where four to nine neighbours enclose it.

S18, with 60 atoms in the cell that was calculated:
P1; a 8.435, b 8.797, c 10.426, α 103.8, β 98.6, γ 115.1
Mn 0.003 0.505 0.995
Mn 0.090 0.591 0.745
Mn 0.255 0.755 0.249
Mn 0.177 0.978 0.992
Mn 0.411 0.918 0.759
Mn 0.500 0.002 0.500
Mn 0.577 0.078 0.240
Mn 0.751 0.252 0.750
Cu 0.142 0.214 0.851
Cu 0.246 0.388 0.200
Cu 0.774 0.619 0.804
Cu 0.849 0.774 0.143
Cu 0.650 0.725 0.354
Cu 0.736 0.895 0.702
Cu 0.260 0.108 0.295
Cu 0.354 0.282 0.653
Sn 0.527 0.330 0.006
Sn 0.914 0.416 0.257
Sn 0.464 0.661 0.987
Sn 0.828 0.022 0.005
Sn 0.037 0.846 0.516
Sn 0.967 0.167 0.487
Sn 0.330 0.531 0.513
Sn 0.673 0.474 0.495
O 0.652 0.288 0.158
O 0.006 0.365 0.833
O 0.282 0.240 0.058
O 0.339 0.699 0.832
O 0.041 0.719 0.904
O 0.828 0.477 0.665
O 0.262 0.601 0.085
O 0.978 0.288 0.097
O 0.992 0.626 0.170
O 0.477 0.505 0.367
O 0.713 0.743 0.942
O 0.187 0.532 0.338
O 0.528 0.500 0.638
O 0.607 0.594 0.130
O 0.117 0.438 0.594
O 0.740 0.399 0.916
O 0.879 0.572 0.408
O 0.384 0.397 0.867
O 0.164 0.795 0.660
O 0.507 0.863 0.335
O 0.786 0.756 0.560
O 0.837 0.210 0.333
O 0.530 0.209 0.399
O 0.324 0.965 0.165
O 0.763 0.108 0.582
O 0.472 0.797 0.601
O 0.496 0.141 0.665
O 0.960 0.998 0.856
O 0.212 0.250 0.436
O 0.671 0.032 0.841
O 0.028 0.989 0.128
O 0.111 0.104 0.632
O 0.622 0.934 0.096
O 0.237 0.897 0.415
O 0.368 0.059 0.901
O 0.891 0.904 0.367
Mn has 4 to 6 O at 1.86–2.26 Å (uncounted ones from 2.23); Cu has 4 or 5 O at 1.87–2.29 Å; Sn has 6 O at 1.96–2.14 Å.
Volume 10.87 Å³/atom. Energy +8.6 meV/atom.
